# The orderings of Ca2Mn2Al6Fe5HgO20 on framework F2

The nominal charges in Ca2Mn2Al6Fe5HgO20 are Ca +2, Mn +3, Al +3, Fe +2, Hg +2 and O -2. This lists ways in which its elements can be arranged on one framework, each relaxed, atoms and cell together. These energies come from a learned interatomic potential, not from DFT, and are for static structures at zero pressure.

Framework F2 was taken from state S680. In its cell of 36 atoms, Ca, Fe and Hg share sites, which gives 168 arrangements. With the shared sites taken as alike it has space group Cm, and 2 symmetry operations map the cell on itself. Symmetry leaves 168 distinct ones, and all were relaxed. In 83 the atoms left the framework as they relaxed.

The mean cell, in Å and degrees: a 6.006, b 8.539, c 9.475, α 68.7, β 71.5, γ 90.1
Its other atoms, in fractional coordinates:
Mn 0.217 0.780 0.252
Mn 0.969 0.615 0.751
Al 0.082 0.699 0.009
Al 0.396 0.039 0.394
Al 0.285 0.352 0.613
Al 0.595 0.698 0.009
Al 0.897 0.041 0.393
Al 0.785 0.352 0.612
O 0.845 0.851 0.997
O 0.205 0.783 0.784
O 0.473 0.596 0.232
O 0.342 0.528 0.006
O 0.460 0.246 0.259
O 0.258 0.496 0.693
O 0.218 0.151 0.750
O 0.454 0.921 0.280
O 0.594 0.009 0.499
O 0.591 0.382 0.501
O 0.341 0.837 0.004
O 0.698 0.784 0.784
O 0.980 0.596 0.232
O 0.838 0.552 0.010
O 0.968 0.249 0.259
O 0.734 0.499 0.690
O 0.713 0.152 0.750
O 0.955 0.929 0.270
O 0.092 0.995 0.501
O 0.086 0.376 0.511
The shared sites:
1 0.467 0.973 0.754
2 0.656 0.688 0.375
3 0.719 0.408 0.247
4 0.464 0.616 0.756
5 0.345 0.239 0.992
6 0.972 0.988 0.743
7 0.210 0.412 0.264
8 0.795 0.030 0.095

Each line gives the elements on the shared sites in that order, the space group before relaxing if it isn't P1, the number of arrangements that symmetry makes the same as this one, the relaxed volume in Å³/atom, and the energy in meV per atom above the lowest state of Ca2Mn2Al6Fe5HgO20 that the search found. These are the 100 lowest of the 168, in no order.

Ca Hg Fe Fe Fe Fe Fe Ca, Cm, ×1, 11.74, +92.5
Fe Ca Fe Ca Hg Fe Fe Fe, Cm, ×1, 12.04, +63.7
Fe Hg Fe Fe Ca Ca Fe Fe, Cm, ×1, 12.03, +71.0
Fe Fe Fe Hg Ca Fe Fe Ca, Cm, ×1, 11.61, +47.8, left the framework
Fe Hg Ca Fe Fe Fe Fe Ca, Cm, ×1, 11.92, +105.8
Fe Fe Fe Fe Fe Ca Ca Hg, Cm, ×1, 12.27, +103.4, left the framework
Fe Ca Fe Fe Ca Fe Fe Hg, Cm, ×1, 11.87, +52.6, left the framework
Ca Fe Ca Fe Fe Fe Fe Hg, Cm, ×1, 12.62, +118.6, left the framework
Fe Fe Fe Fe Ca Ca Hg Fe, Cm, ×1, 11.80, +111.5, left the framework
Ca Fe Fe Fe Fe Fe Hg Ca, Cm, ×1, 11.53, +138.2
Fe Hg Fe Fe Ca Fe Ca Fe, Cm, ×1, 11.98, +82.7
Hg Ca Fe Fe Ca Fe Fe Fe, Cm, ×1, 11.38, +124.1
Fe Fe Ca Fe Fe Fe Hg Ca, Cm, ×1, 11.76, +119.2, left the framework
Fe Ca Fe Hg Fe Fe Fe Ca, Cm, ×1, 12.21, +141.2, left the framework
Fe Fe Ca Hg Fe Fe Ca Fe, Cm, ×1, 12.40, +123.4, left the framework
Ca Fe Fe Fe Hg Fe Fe Ca, Cm, ×1, 11.91, +89.8
Fe Fe Ca Fe Hg Fe Fe Ca, Cm, ×1, 11.91, +91.8
Fe Fe Fe Ca Ca Fe Hg Fe, Cm, ×1, 11.87, +130.9
Fe Ca Fe Fe Hg Fe Ca Fe, Cm, ×1, 12.13, +90.3
Fe Fe Hg Ca Fe Fe Ca Fe, Cm, ×1, 11.45, +137.6
Fe Fe Fe Ca Fe Ca Fe Hg, Cm, ×1, 12.14, +88.2, left the framework
Ca Fe Fe Fe Fe Hg Fe Ca, Cm, ×1, 11.34, +139.7
Fe Fe Ca Fe Fe Hg Fe Ca, Cm, ×1, 12.31, +141.6, left the framework
Fe Fe Fe Ca Fe Fe Ca Hg, Cm, ×1, 12.16, +81.1, left the framework
Fe Ca Fe Fe Hg Ca Fe Fe, Cm, ×1, 12.13, +82.6
Fe Hg Fe Ca Ca Fe Fe Fe, Cm, ×1, 11.95, +65.3
Fe Fe Fe Fe Ca Hg Fe Ca, Cm, ×1, 11.35, +136.4
Fe Fe Hg Ca Fe Fe Fe Ca, Cm, ×1, 11.37, +124.1
Fe Ca Fe Fe Hg Fe Fe Ca, Cm, ×1, 11.70, +45.4
Fe Fe Ca Fe Hg Fe Ca Fe, Cm, ×1, 12.08, +111.4, left the framework
Ca Hg Fe Ca Fe Fe Fe Fe, Cm, ×1, 11.78, +134.5
Fe Hg Ca Ca Fe Fe Fe Fe, Cm, ×1, 11.92, +117.9, left the framework
Ca Fe Fe Fe Hg Fe Ca Fe, Cm, ×1, 12.20, +102.3
Fe Fe Ca Fe Hg Ca Fe Fe, Cm, ×1, 12.21, +118.4, left the framework
Ca Fe Fe Fe Hg Ca Fe Fe, Cm, ×1, 12.45, +122.2, left the framework
Fe Fe Ca Ca Fe Fe Hg Fe, Cm, ×1, 11.73, +145.0
Fe Ca Fe Fe Fe Hg Fe Ca, Cm, ×1, 11.41, +136.7
Fe Fe Ca Fe Ca Fe Fe Hg, Cm, ×1, 11.92, +91.6
Fe Fe Hg Fe Fe Fe Ca Ca, Cm, ×1, 11.34, +145.5
Ca Fe Fe Fe Ca Fe Fe Hg, Cm, ×1, 12.00, +76.9, left the framework
Fe Hg Ca Fe Fe Fe Ca Fe, Cm, ×1, 12.24, +125.4, left the framework
Ca Fe Fe Ca Hg Fe Fe Fe, Cm, ×1, 12.20, +104.8, left the framework
Fe Fe Ca Fe Fe Ca Hg Fe, Cm, ×1, 11.68, +110.1, left the framework
Fe Fe Fe Hg Ca Fe Ca Fe, Cm, ×1, 11.84, +139.4
Fe Fe Ca Ca Hg Fe Fe Fe, Cm, ×1, 12.07, +114.1
Fe Fe Ca Hg Fe Fe Fe Ca, Cm, ×1, 11.77, +73.8, left the framework
Hg Fe Fe Fe Fe Ca Fe Ca, Cm, ×1, 11.30, +145.4
Fe Hg Fe Fe Ca Fe Fe Ca, Cm, ×1, 11.61, +47.8
Ca Fe Fe Hg Fe Fe Fe Ca, Cm, ×1, 12.04, +75.3, left the framework
Ca Ca Fe Fe Fe Fe Fe Hg, Cm, ×1, 12.38, +110.3, left the framework
Fe Fe Hg Fe Fe Ca Fe Ca, Cm, ×1, 12.03, +141.4
Fe Ca Ca Fe Fe Fe Fe Hg, Cm, ×1, 12.40, +100.7, left the framework
Hg Fe Fe Ca Ca Fe Fe Fe, Cm, ×1, 12.15, +143.3
Fe Fe Fe Fe Hg Ca Ca Fe, Cm, ×1, 12.27, +103.5, left the framework
Fe Hg Fe Ca Fe Ca Fe Fe, Cm, ×1, 12.11, +131.3
Fe Fe Hg Ca Ca Fe Fe Fe, Cm, ×1, 11.97, +116.3, left the framework
Fe Ca Fe Ca Fe Fe Fe Hg, Cm, ×1, 12.17, +86.8, left the framework
Fe Ca Fe Fe Ca Hg Fe Fe, Cm, ×1, 11.57, +143.0
Fe Fe Fe Ca Ca Fe Fe Hg, Cm, ×1, 11.70, +45.4, left the framework
Ca Fe Ca Fe Hg Fe Fe Fe, Cm, ×1, 12.27, +114.1
Fe Fe Fe Hg Fe Fe Ca Ca, Cm, ×1, 12.03, +71.0, left the framework
Hg Fe Fe Fe Ca Fe Ca Fe, Cm, ×1, 11.60, +133.1
Fe Fe Fe Ca Hg Ca Fe Fe, Cm, ×1, 12.14, +109.8, left the framework
Fe Fe Fe Fe Ca Ca Fe Hg, Cm, ×1, 11.88, +72.3
Fe Fe Hg Fe Ca Fe Ca Fe, Cm, ×1, 11.72, +123.1, left the framework
Fe Ca Fe Fe Fe Fe Ca Hg, Cm, ×1, 12.53, +111.2, left the framework
Fe Fe Fe Fe Ca Fe Ca Hg, Cm, ×1, 11.94, +77.4, left the framework
Fe Fe Hg Fe Ca Ca Fe Fe, Cm, ×1, 11.96, +81.6, left the framework
Fe Ca Fe Fe Fe Ca Fe Hg, Cm, ×1, 12.23, +103.0, left the framework
Ca Fe Fe Hg Ca Fe Fe Fe, Cm, ×1, 12.08, +132.5
Hg Ca Fe Fe Fe Fe Ca Fe, Cm, ×1, 11.56, +136.0
Fe Fe Fe Hg Fe Ca Fe Ca, Cm, ×1, 11.97, +82.7, left the framework
Hg Fe Fe Fe Ca Ca Fe Fe, Cm, ×1, 11.71, +143.9
Fe Fe Fe Ca Hg Fe Ca Fe, Cm, ×1, 12.13, +115.8
Ca Hg Ca Fe Fe Fe Fe Fe, Cm, ×1, 12.53, +136.1
Fe Fe Ca Hg Ca Fe Fe Fe, Cm, ×1, 11.88, +118.4
Fe Fe Ca Fe Fe Fe Ca Hg, Cm, ×1, 12.21, +109.0, left the framework
Fe Fe Hg Fe Ca Fe Fe Ca, Cm, ×1, 11.40, +124.8
Ca Fe Fe Fe Fe Fe Ca Hg, Cm, ×1, 12.10, +90.5, left the framework
Fe Hg Ca Fe Ca Fe Fe Fe, Cm, ×1, 12.04, +75.3
Hg Fe Fe Fe Ca Fe Fe Ca, Cm, ×1, 11.49, +125.1
Fe Hg Fe Fe Fe Ca Fe Ca, Cm, ×1, 11.84, +139.4
Ca Hg Fe Fe Ca Fe Fe Fe, Cm, ×1, 12.02, +75.2
Fe Ca Fe Hg Ca Fe Fe Fe, Cm, ×1, 11.34, +104.9, left the framework
Fe Fe Ca Fe Ca Fe Hg Fe, Cm, ×1, 11.61, +131.6
Fe Fe Fe Ca Hg Fe Fe Ca, Cm, ×1, 11.88, +71.6
Fe Hg Fe Fe Fe Fe Ca Ca, Cm, ×1, 11.77, +124.7
Ca Fe Fe Fe Ca Fe Hg Fe, Cm, ×1, 11.27, +112.3, left the framework
Fe Fe Ca Fe Fe Ca Fe Hg, Cm, ×1, 12.09, +100.7, left the framework
Fe Ca Hg Fe Fe Fe Fe Ca, Cm, ×1, 12.22, +139.6, left the framework
Ca Fe Fe Fe Fe Ca Fe Hg, Cm, ×1, 12.32, +110.8, left the framework
Ca Fe Fe Ca Fe Fe Fe Hg, Cm, ×1, 12.10, +101.2, left the framework
Fe Fe Ca Ca Fe Fe Fe Hg, Cm, ×1, 12.32, +110.9, left the framework
Fe Fe Fe Ca Fe Fe Hg Ca, Cm, ×1, 11.26, +126.9
Fe Fe Fe Fe Hg Ca Fe Ca, Cm, ×1, 11.93, +86.5
Fe Hg Fe Ca Fe Fe Fe Ca, Cm, ×1, 11.75, +123.6
Ca Ca Fe Fe Hg Fe Fe Fe, Cm, ×1, 12.12, +85.5
Fe Ca Ca Fe Hg Fe Fe Fe, Cm, ×1, 12.12, +89.4, left the framework
Fe Fe Fe Fe Hg Fe Ca Ca, Cm, ×1, 11.88, +72.3
Ca Fe Fe Fe Ca Hg Fe Fe, Cm, ×1, 11.52, +115.5

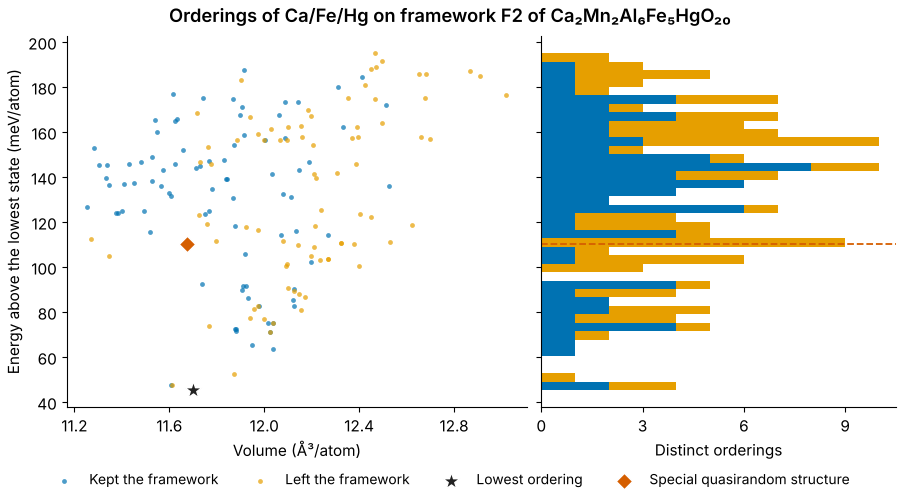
The 168 distinct orderings of Ca/Fe/Hg in the 36-atom cell of framework F2 lie from +45.4 to +195.0 meV/atom once relaxed. The special quasirandom structure lies at +110.1. The mean over all arrangements is +130.8. In 83 the atoms left the framework.
